# Local structure and the atoms' vibrations: ZnSb12O19, polymorph S1

The nominal charges in ZnSb12O19 are Zn +2, Sb +3 and O -2.

The phonons here are calculated in the learned interatomic potential that was used for the structure search.

Total scattering and X-ray absorption fine structure see distances between atoms, blurred by vibration. Neighbours tend to move together, so the blur is less than their separate motions would give. For two atoms joined by the unit vector d, the mean square relative displacement is σ² = d·U₁·d + d·U₂·d − 2⟨(d·u₁)(d·u₂)⟩, where U is an atom's own mean square displacement and the last term is summed over all the phonons with their phases.

Polymorph S1's values are those of ordering S1 (P1, 64 atoms) alone. It stands for 100% of the weight at 300 K, which is its own and that of any other orderings that weren't calculated and are assigned to it. It is periodic, so disorder among the sites isn't included.

## Polymorph S1

The phonons are the learned potential's, from a supercell of 2496 atoms and a mesh of 6×6×6 wave vectors. Distances are those of its static structure, with no thermal expansion.

### Near contacts

Each row is a set of contacts that symmetry makes equal, in the first shell of its two elements. Two elements are listed if their shortest distance is within 1.25 times the larger of their nearest-neighbour distances. A shell ends at the widest gap in their distances that begins within 1.35 times the shortest. σ² is in Å². The last column is the share of the two atoms' separate motion at 300 K that their moving together removes.

| Pair | Length (Å) | In the primitive cell | σ² at 20 K | σ² at 100 K | σ² at 200 K | σ² at 300 K | σ² at 450 K | σ² at 600 K | Correlation |
| --- | --- | --- | --- | --- | --- | --- | --- | --- | --- |
| Zn–O | 1.896 | 1 | 0.0025 | 0.0025 | 0.0027 | 0.0032 | 0.0040 | 0.0050 | 85% |
| Zn–O | 1.904 | 1 | 0.0024 | 0.0025 | 0.0027 | 0.0032 | 0.0040 | 0.0050 | 82% |
| Zn–O | 1.921 | 1 | 0.0025 | 0.0026 | 0.0030 | 0.0036 | 0.0046 | 0.0058 | 83% |
| Zn–O | 1.962 | 1 | 0.0027 | 0.0029 | 0.0034 | 0.0042 | 0.0056 | 0.0070 | 76% |
| Zn–O | 1.989 | 1 | 0.0028 | 0.0030 | 0.0037 | 0.0046 | 0.0062 | 0.0079 | 80% |
| Zn–O | 2.004 | 1 | 0.0030 | 0.0033 | 0.0040 | 0.0051 | 0.0068 | 0.0087 | 75% |
| Zn–O | 2.019 | 1 | 0.0035 | 0.0037 | 0.0044 | 0.0056 | 0.0075 | 0.0097 | 79% |
| Zn–O | 2.040 | 1 | 0.0035 | 0.0038 | 0.0047 | 0.0060 | 0.0082 | 0.0105 | 73% |
| Sb–O | 1.904 | 1 | 0.0018 | 0.0018 | 0.0018 | 0.0020 | 0.0024 | 0.0028 | 91% |
| Sb–O | 1.917 | 1 | 0.0018 | 0.0018 | 0.0019 | 0.0021 | 0.0025 | 0.0030 | 91% |
| Sb–O | 1.928 | 1 | 0.0019 | 0.0019 | 0.0020 | 0.0022 | 0.0027 | 0.0032 | 90% |
| Sb–O | 1.930 | 1 | 0.0018 | 0.0019 | 0.0020 | 0.0022 | 0.0026 | 0.0032 | 89% |
| Sb–O | 1.937 | 1 | 0.0018 | 0.0019 | 0.0020 | 0.0022 | 0.0026 | 0.0032 | 91% |
| Sb–O | 1.938 | 1 | 0.0019 | 0.0019 | 0.0020 | 0.0022 | 0.0027 | 0.0033 | 89% |
| Sb–O | 1.940 | 1 | 0.0019 | 0.0019 | 0.0020 | 0.0022 | 0.0027 | 0.0032 | 88% |
| Sb–O | 1.942 | 1 | 0.0019 | 0.0019 | 0.0020 | 0.0022 | 0.0027 | 0.0033 | 89% |
| Sb–O | 1.943 | 1 | 0.0019 | 0.0020 | 0.0021 | 0.0023 | 0.0028 | 0.0034 | 87% |
| Sb–O | 1.944 | 1 | 0.0020 | 0.0020 | 0.0021 | 0.0023 | 0.0028 | 0.0034 | 87% |
| Sb–O | 1.951 | 1 | 0.0019 | 0.0020 | 0.0020 | 0.0023 | 0.0027 | 0.0033 | 89% |
| Sb–O | 1.951 | 1 | 0.0020 | 0.0020 | 0.0021 | 0.0023 | 0.0028 | 0.0034 | 90% |
| Sb–O | 1.952 | 1 | 0.0019 | 0.0019 | 0.0021 | 0.0023 | 0.0028 | 0.0035 | 87% |
| Sb–O | 1.953 | 1 | 0.0019 | 0.0019 | 0.0021 | 0.0023 | 0.0029 | 0.0035 | 88% |
| Sb–O | 1.955 | 1 | 0.0020 | 0.0020 | 0.0021 | 0.0023 | 0.0029 | 0.0035 | 86% |
| Sb–O | 1.960 | 1 | 0.0020 | 0.0020 | 0.0021 | 0.0024 | 0.0029 | 0.0036 | 87% |
| Sb–O | 1.961 | 1 | 0.0020 | 0.0020 | 0.0021 | 0.0024 | 0.0029 | 0.0035 | 89% |
| Sb–O | 1.961 | 1 | 0.0020 | 0.0021 | 0.0022 | 0.0024 | 0.0029 | 0.0036 | 92% |
| Sb–O | 1.962 | 1 | 0.0019 | 0.0020 | 0.0021 | 0.0024 | 0.0029 | 0.0036 | 86% |
| Sb–O | 1.962 | 1 | 0.0019 | 0.0019 | 0.0021 | 0.0024 | 0.0029 | 0.0036 | 87% |
| Sb–O | 1.968 | 1 | 0.0020 | 0.0020 | 0.0022 | 0.0025 | 0.0030 | 0.0037 | 86% |
| Sb–O | 1.968 | 1 | 0.0020 | 0.0020 | 0.0022 | 0.0025 | 0.0031 | 0.0038 | 87% |
| Sb–O | 1.968 | 1 | 0.0020 | 0.0021 | 0.0022 | 0.0024 | 0.0030 | 0.0037 | 90% |
| Sb–O | 1.969 | 1 | 0.0020 | 0.0020 | 0.0022 | 0.0025 | 0.0031 | 0.0038 | 92% |
| Sb–O | 1.979 | 1 | 0.0021 | 0.0021 | 0.0023 | 0.0026 | 0.0032 | 0.0040 | 91% |
| Sb–O | 1.980 | 1 | 0.0021 | 0.0021 | 0.0023 | 0.0027 | 0.0034 | 0.0042 | 85% |
| Sb–O | 1.981 | 1 | 0.0020 | 0.0021 | 0.0023 | 0.0026 | 0.0033 | 0.0041 | 87% |
| Sb–O | 1.984 | 1 | 0.0021 | 0.0022 | 0.0024 | 0.0027 | 0.0034 | 0.0042 | 86% |
| Sb–O | 1.984 | 1 | 0.0021 | 0.0021 | 0.0023 | 0.0026 | 0.0033 | 0.0040 | 88% |
| Sb–O | 1.986 | 1 | 0.0021 | 0.0021 | 0.0023 | 0.0026 | 0.0032 | 0.0040 | 84% |
| Sb–O | 1.986 | 1 | 0.0020 | 0.0021 | 0.0023 | 0.0026 | 0.0033 | 0.0041 | 86% |
| Sb–O | 1.987 | 1 | 0.0021 | 0.0021 | 0.0023 | 0.0026 | 0.0032 | 0.0039 | 90% |
| Sb–O | 1.990 | 1 | 0.0022 | 0.0023 | 0.0025 | 0.0028 | 0.0036 | 0.0044 | 87% |
| Sb–O | 1.990 | 1 | 0.0021 | 0.0021 | 0.0023 | 0.0027 | 0.0034 | 0.0042 | 83% |
| Sb–O | 1.996 | 1 | 0.0021 | 0.0022 | 0.0024 | 0.0028 | 0.0035 | 0.0043 | 87% |
| Sb–O | 1.997 | 1 | 0.0022 | 0.0024 | 0.0028 | 0.0034 | 0.0044 | 0.0055 | 88% |
| Sb–O | 1.997 | 1 | 0.0022 | 0.0023 | 0.0025 | 0.0029 | 0.0037 | 0.0046 | 87% |
| Sb–O | 2.000 | 1 | 0.0021 | 0.0021 | 0.0023 | 0.0026 | 0.0033 | 0.0040 | 86% |
| Sb–O | 2.001 | 1 | 0.0023 | 0.0023 | 0.0025 | 0.0028 | 0.0035 | 0.0044 | 88% |
| Sb–O | 2.003 | 1 | 0.0021 | 0.0022 | 0.0025 | 0.0029 | 0.0037 | 0.0046 | 86% |
| Sb–O | 2.003 | 1 | 0.0023 | 0.0024 | 0.0026 | 0.0031 | 0.0039 | 0.0049 | 84% |
| Sb–O | 2.005 | 1 | 0.0023 | 0.0024 | 0.0028 | 0.0033 | 0.0042 | 0.0052 | 89% |
| Sb–O | 2.010 | 1 | 0.0022 | 0.0023 | 0.0026 | 0.0031 | 0.0040 | 0.0050 | 86% |
| Sb–O | 2.014 | 1 | 0.0023 | 0.0023 | 0.0025 | 0.0028 | 0.0036 | 0.0044 | 88% |
| Sb–O | 2.015 | 1 | 0.0023 | 0.0023 | 0.0026 | 0.0030 | 0.0038 | 0.0047 | 85% |
| Sb–O | 2.015 | 1 | 0.0022 | 0.0022 | 0.0025 | 0.0029 | 0.0037 | 0.0046 | 82% |
| Sb–O | 2.016 | 1 | 0.0022 | 0.0023 | 0.0025 | 0.0029 | 0.0036 | 0.0045 | 85% |
| Sb–O | 2.016 | 1 | 0.0022 | 0.0022 | 0.0025 | 0.0029 | 0.0037 | 0.0046 | 84% |
| Sb–O | 2.017 | 1 | 0.0023 | 0.0024 | 0.0026 | 0.0031 | 0.0039 | 0.0049 | 84% |
| Sb–O | 2.018 | 1 | 0.0024 | 0.0025 | 0.0029 | 0.0034 | 0.0044 | 0.0056 | 86% |
| Sb–O | 2.018 | 1 | 0.0022 | 0.0023 | 0.0026 | 0.0031 | 0.0039 | 0.0049 | 85% |
| Sb–O | 2.024 | 1 | 0.0023 | 0.0024 | 0.0026 | 0.0031 | 0.0039 | 0.0049 | 83% |
| Sb–O | 2.025 | 1 | 0.0023 | 0.0024 | 0.0026 | 0.0031 | 0.0039 | 0.0049 | 85% |
| Sb–O | 2.026 | 1 | 0.0023 | 0.0023 | 0.0026 | 0.0030 | 0.0038 | 0.0047 | 85% |
| Sb–O | 2.031 | 1 | 0.0025 | 0.0027 | 0.0031 | 0.0038 | 0.0050 | 0.0063 | 81% |
| Sb–O | 2.031 | 1 | 0.0024 | 0.0025 | 0.0029 | 0.0034 | 0.0045 | 0.0056 | 83% |
| Sb–O | 2.032 | 1 | 0.0025 | 0.0026 | 0.0031 | 0.0037 | 0.0049 | 0.0062 | 84% |
| Sb–O | 2.033 | 1 | 0.0023 | 0.0024 | 0.0027 | 0.0032 | 0.0041 | 0.0052 | 84% |
| Sb–O | 2.038 | 1 | 0.0024 | 0.0025 | 0.0027 | 0.0032 | 0.0041 | 0.0052 | 85% |
| Sb–O | 2.046 | 1 | 0.0023 | 0.0025 | 0.0029 | 0.0034 | 0.0045 | 0.0057 | 81% |
| Sb–O | 2.049 | 1 | 0.0024 | 0.0025 | 0.0029 | 0.0035 | 0.0046 | 0.0057 | 84% |
| Sb–O | 2.071 | 1 | 0.0027 | 0.0028 | 0.0032 | 0.0039 | 0.0052 | 0.0066 | 81% |
| Sb–O | 2.075 | 1 | 0.0029 | 0.0032 | 0.0039 | 0.0049 | 0.0066 | 0.0084 | 80% |
| Sb–O | 2.122 | 1 | 0.0033 | 0.0037 | 0.0047 | 0.0062 | 0.0085 | 0.0110 | 73% |
| Sb–O | 2.131 | 1 | 0.0029 | 0.0033 | 0.0042 | 0.0055 | 0.0075 | 0.0097 | 73% |
| Sb–O | 2.134 | 1 | 0.0028 | 0.0032 | 0.0040 | 0.0051 | 0.0069 | 0.0089 | 72% |
| Sb–O | 2.135 | 1 | 0.0029 | 0.0036 | 0.0050 | 0.0066 | 0.0092 | 0.0119 | 66% |
| Sb–O | 2.139 | 1 | 0.0029 | 0.0034 | 0.0045 | 0.0059 | 0.0081 | 0.0105 | 71% |
| Sb–O | 2.146 | 1 | 0.0029 | 0.0033 | 0.0042 | 0.0054 | 0.0073 | 0.0095 | 70% |
| Sb–O | 2.153 | 1 | 0.0034 | 0.0042 | 0.0058 | 0.0077 | 0.0108 | 0.0141 | 70% |
| Sb–O | 2.154 | 1 | 0.0031 | 0.0033 | 0.0042 | 0.0053 | 0.0072 | 0.0093 | 73% |
| Sb–O | 2.164 | 1 | 0.0030 | 0.0035 | 0.0048 | 0.0062 | 0.0087 | 0.0112 | 65% |
| Sb–O | 2.164 | 1 | 0.0034 | 0.0041 | 0.0056 | 0.0074 | 0.0104 | 0.0135 | 59% |
| Sb–O | 2.167 | 1 | 0.0032 | 0.0038 | 0.0052 | 0.0068 | 0.0096 | 0.0124 | 66% |
| Sb–O | 2.172 | 1 | 0.0035 | 0.0041 | 0.0056 | 0.0075 | 0.0105 | 0.0136 | 68% |
| Sb–O | 2.195 | 1 | 0.0034 | 0.0040 | 0.0056 | 0.0074 | 0.0103 | 0.0134 | 65% |
| Sb–O | 2.222 | 1 | 0.0041 | 0.0047 | 0.0064 | 0.0085 | 0.0120 | 0.0157 | 63% |
| Sb–O | 2.223 | 1 | 0.0034 | 0.0038 | 0.0050 | 0.0065 | 0.0090 | 0.0116 | 69% |
| Sb–O | 2.230 | 1 | 0.0034 | 0.0041 | 0.0057 | 0.0076 | 0.0106 | 0.0138 | 65% |
| Sb–O | 2.269 | 1 | 0.0047 | 0.0068 | 0.0108 | 0.0152 | 0.0220 | 0.0290 | 41% |
| Sb–O | 2.277 | 1 | 0.0035 | 0.0043 | 0.0061 | 0.0082 | 0.0116 | 0.0151 | 62% |
| Sb–O | 2.311 | 1 | 0.0036 | 0.0049 | 0.0073 | 0.0101 | 0.0144 | 0.0189 | 50% |
| Sb–O | 2.311 | 1 | 0.0044 | 0.0064 | 0.0100 | 0.0140 | 0.0202 | 0.0266 | 41% |
| Sb–O | 2.334 | 1 | 0.0062 | 0.0095 | 0.0156 | 0.0223 | 0.0327 | 0.0432 | 23% |
| Sb–O | 2.370 | 1 | 0.0037 | 0.0050 | 0.0075 | 0.0104 | 0.0148 | 0.0194 | 47% |
| Sb–O | 2.396 | 1 | 0.0049 | 0.0066 | 0.0102 | 0.0143 | 0.0207 | 0.0272 | 42% |

Where a shell is narrow, a measurement sees its thermal σ² and the static variance of its lengths added together. By kind, and split at any gap of over 0.2 Å, these are:

| Pair | Contacts in the primitive cell | Mean length (Å) | Static variance (Å²) | Thermal σ² at 20 K (Å²) | At 300 K | Range of lengths (Å) | Range of σ² at 300 K |
| --- | --- | --- | --- | --- | --- | --- | --- |
| Zn–O | 8 | 1.967 | 0.0026 | 0.0029 | 0.0044 | 1.896 to 2.040 | 0.0032 to 0.0060 |
| Sb–O | 86 | 2.048 | 0.0128 | 0.0025 | 0.0044 | 1.904 to 2.396 | 0.0020 to 0.0223 |

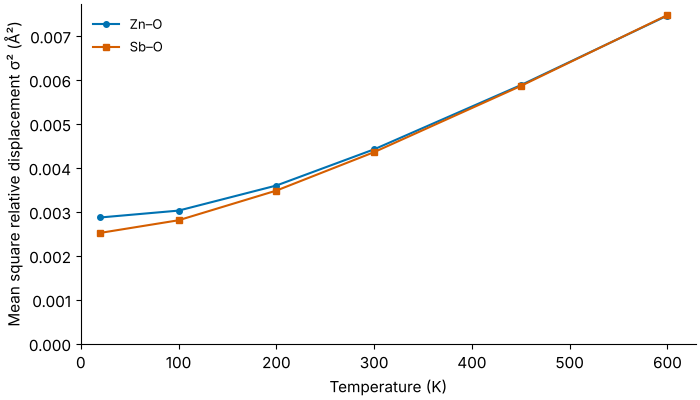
The mean σ² of each kind of near contact in S1. A stiff bond has a small value that rises slowly.

### Pair distribution

Every pair within 13.5 Å adds a Gaussian of variance σ² at its distance. With ρᵢⱼ(r) the pairs of two elements per Å and per atom, each counted from both of its atoms, ρ the atoms per Å³ and w an element's weight, G(r) = Σ wᵢ·wⱼ·ρᵢⱼ(r)/(⟨w⟩²·r) − 4πr·ρ. Here ρ = 1/16.701. For X-rays w is taken as the atomic number, and for neutrons it is the natural element's scattering length in pymatgen's table. At 300 K, in 1/Å²:

| r (Å) | X-rays | neutrons |
| --- | --- | --- |
| 1.20 | −0.90 | −0.90 |
| 1.30 | −0.98 | −0.98 |
| 1.40 | −1.05 | −1.05 |
| 1.50 | −1.13 | −1.13 |
| 1.60 | −1.20 | −1.20 |
| 1.70 | −1.28 | −1.28 |
| 1.80 | −1.29 | −1.23 |
| 1.90 | 0.56 | 1.77 |
| 2.00 | 2.67 | 4.96 |
| 2.10 | −0.05 | 0.77 |
| 2.20 | −0.86 | −0.46 |
| 2.30 | −1.29 | −1.04 |
| 2.40 | −1.49 | −0.95 |
| 2.50 | −1.54 | −0.33 |
| 2.60 | −1.62 | −0.33 |
| 2.70 | −1.70 | −0.45 |
| 2.80 | −1.68 | 0.17 |
| 2.90 | −1.64 | 0.69 |
| 3.00 | −1.67 | 0.31 |
| 3.10 | −1.26 | −0.25 |
| 3.20 | −0.62 | −0.53 |
| 3.30 | 0.50 | −0.55 |
| 3.40 | 1.55 | −0.42 |
| 3.50 | 1.76 | −0.36 |
| 3.60 | 2.34 | −0.26 |
| 3.70 | 2.15 | −0.37 |
| 3.80 | 1.50 | −0.52 |
| 3.90 | 1.58 | −0.43 |
| 4.00 | 1.79 | −0.20 |
| 4.10 | 1.59 | 0.09 |
| 4.20 | 1.19 | 0.27 |
| 4.30 | 1.09 | 0.48 |
| 4.40 | 1.07 | 0.86 |
| 4.50 | 0.84 | 1.08 |
| 4.60 | 0.42 | 0.75 |
| 4.70 | −0.05 | 0.35 |
| 4.80 | −0.58 | 0.08 |
| 4.90 | −1.12 | −0.16 |
| 5.00 | −1.47 | −0.35 |
| 5.10 | −1.56 | −0.41 |
| 5.20 | −1.56 | −0.34 |
| 5.30 | −1.64 | −0.21 |
| 5.40 | −1.73 | −0.03 |
| 5.50 | −1.60 | 0.18 |
| 5.60 | −1.24 | 0.34 |
| 5.70 | −0.87 | 0.34 |
| 5.80 | −0.72 | 0.16 |
| 5.90 | −0.65 | −0.17 |
| 6.00 | −0.55 | −0.49 |
| 6.10 | −0.42 | −0.65 |
| 6.20 | −0.11 | −0.66 |
| 6.30 | 0.70 | −0.47 |
| 6.40 | 1.86 | −0.09 |
| 6.50 | 2.04 | 0.17 |
| 6.60 | 1.24 | 0.17 |
| 6.70 | 0.53 | 0.09 |
| 6.80 | 0.18 | 0.09 |
| 6.90 | 0.18 | 0.25 |
| 7.00 | 0.37 | 0.48 |
| 7.10 | 0.65 | 0.66 |
| 7.20 | 1.01 | 0.69 |
| 7.30 | 1.22 | 0.52 |
| 7.40 | 1.01 | 0.20 |
| 7.50 | 0.62 | −0.12 |
| 7.60 | 0.39 | −0.27 |
| 7.70 | 0.39 | −0.25 |
| 7.80 | 0.49 | −0.09 |
| 7.90 | 0.46 | 0.09 |
| 8.00 | 0.06 | 0.12 |

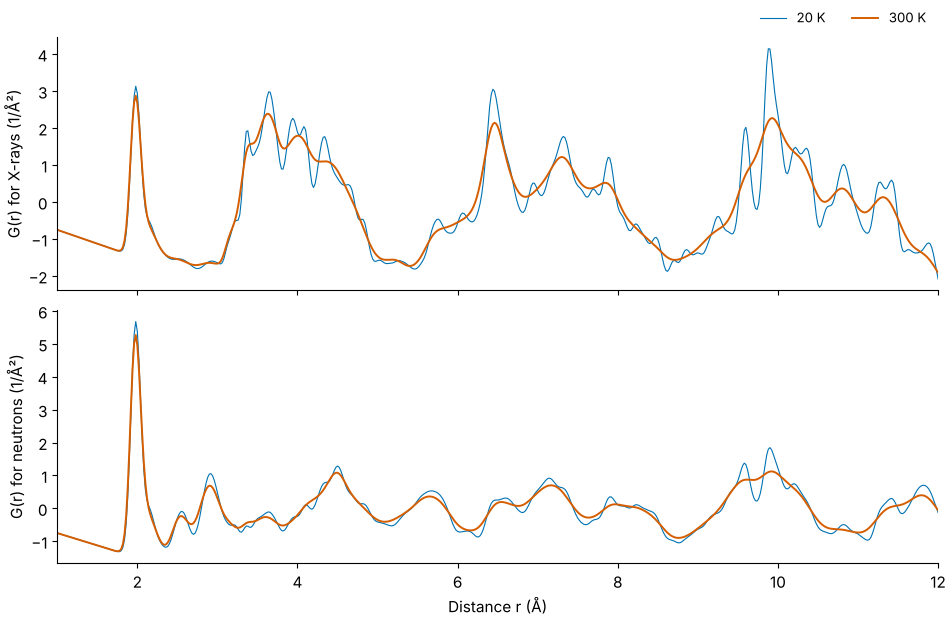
The reduced pair distribution function of S1 at 20 and 300 K, weighted for X-rays and for neutrons. The peaks' widths come from harmonic vibration alone, with no instrument's blur.

### Kinetic energies and isotopes

An atom's kinetic energy K is half of its share of every mode's energy, and its mean force constant is its mass times its mean square angular frequency. K exceeds the classical 3kT/2 by an amount that, when hot, goes as the force constant over the mass, so among one element's sites the stiffest draws the heavy isotopes most. Modes too soft to count elsewhere are given their classical energy here. For a nominal isotope one unit heavier than the element's mean mass m, whether or not it has one, ln β = (K/kT − 3/2)/(m + 1), to first order in the mass. For the first site below at 300 K that is (53.063/25.852 − 1.5)/(16.00 + 1) = 32.51×10⁻³. Between two phases at equilibrium the difference of their 1000 ln β is the vibrational part of the fractionation, per thousand. In the heaviest elements the nucleus's size matters more.

| Element | Atoms | Nearest neighbour (Å) | K at 20 K (meV) | K at 300 K | K at 600 K | Force constant (N/m) | 1000 ln β at 300 K | At 600 K |
| --- | --- | --- | --- | --- | --- | --- | --- | --- |
| O | 1 | 1.996 | 39.314 | 53.063 | 85.298 | 202 | 32.51 | 8.81 |
| O | 1 | 1.904 | 40.032 | 53.995 | 85.896 | 219 | 34.63 | 9.49 |
| O | 1 | 1.921 | 38.895 | 53.405 | 85.587 | 211 | 33.28 | 9.14 |
| O | 1 | 1.943 | 36.821 | 51.803 | 84.637 | 185 | 29.64 | 8.06 |
| O | 1 | 1.917 | 38.315 | 53.377 | 85.618 | 213 | 33.22 | 9.17 |
| O | 1 | 1.938 | 38.249 | 53.561 | 85.748 | 216 | 33.64 | 9.32 |
| O | 1 | 1.962 | 37.148 | 52.829 | 85.338 | 206 | 31.97 | 8.85 |
| O | 1 | 1.968 | 39.063 | 53.349 | 85.531 | 210 | 33.16 | 9.07 |
| O | 1 | 2.031 | 37.484 | 51.744 | 84.523 | 182 | 29.50 | 7.93 |
| O | 1 | 2.000 | 42.741 | 55.350 | 86.613 | 238 | 37.71 | 10.30 |
| O | 1 | 1.990 | 38.606 | 52.673 | 85.069 | 196 | 31.62 | 8.55 |
| O | 1 | 1.990 | 40.112 | 53.932 | 85.872 | 219 | 34.48 | 9.46 |
| O | 1 | 1.928 | 38.703 | 53.156 | 85.411 | 206 | 32.72 | 8.94 |
| O | 1 | 2.025 | 40.845 | 53.523 | 85.505 | 207 | 33.55 | 9.04 |
| O | 1 | 1.987 | 39.958 | 53.535 | 85.552 | 209 | 33.58 | 9.10 |
| O | 1 | 1.989 | 42.008 | 55.174 | 86.540 | 236 | 37.31 | 10.22 |
| O | 1 | 2.003 | 35.468 | 50.436 | 83.797 | 162 | 26.53 | 7.10 |
| O | 1 | 1.952 | 39.512 | 54.252 | 86.144 | 227 | 35.21 | 9.77 |
| O | 1 | 1.951 | 40.044 | 54.349 | 86.118 | 225 | 35.43 | 9.74 |
| O | 1 | 2.015 | 39.238 | 53.133 | 85.339 | 204 | 32.66 | 8.86 |
| O | 1 | 1.930 | 38.180 | 53.411 | 85.647 | 214 | 33.30 | 9.21 |
| O | 1 | 1.944 | 35.929 | 51.318 | 84.364 | 178 | 28.53 | 7.75 |
| O | 1 | 1.942 | 39.962 | 53.997 | 85.915 | 220 | 34.63 | 9.51 |
| O | 1 | 1.937 | 38.997 | 53.893 | 85.924 | 221 | 34.40 | 9.52 |
| O | 1 | 1.986 | 40.600 | 53.975 | 85.827 | 217 | 34.58 | 9.41 |
| O | 1 | 1.953 | 38.843 | 54.092 | 86.109 | 227 | 34.85 | 9.73 |
| O | 1 | 1.955 | 41.604 | 54.844 | 86.376 | 232 | 36.56 | 10.04 |
| O | 1 | 2.005 | 35.477 | 50.682 | 83.937 | 166 | 27.09 | 7.26 |
| O | 1 | 2.016 | 42.248 | 55.135 | 86.496 | 235 | 37.22 | 10.17 |
| O | 1 | 1.997 | 37.775 | 52.017 | 84.689 | 186 | 30.13 | 8.12 |
| O | 1 | 2.038 | 39.154 | 53.160 | 85.355 | 204 | 32.73 | 8.87 |
| O | 1 | 1.960 | 40.243 | 53.918 | 85.817 | 217 | 34.45 | 9.40 |
| O | 1 | 1.980 | 39.492 | 53.887 | 85.892 | 220 | 34.38 | 9.48 |
| O | 1 | 1.961 | 38.343 | 52.499 | 84.960 | 193 | 31.22 | 8.42 |
| O | 1 | 1.896 | 37.718 | 53.401 | 85.670 | 214 | 33.27 | 9.23 |
| O | 1 | 2.015 | 43.109 | 55.559 | 86.753 | 242 | 38.19 | 10.46 |
| O | 1 | 2.017 | 38.389 | 52.373 | 84.900 | 192 | 30.94 | 8.36 |
| O | 1 | 1.940 | 42.377 | 55.399 | 86.708 | 241 | 37.82 | 10.41 |
| Zn | 1 | 1.904 | 17.972 | 42.324 | 79.398 | 194 | 2.07 | 0.54 |
| Zn | 1 | 1.896 | 17.264 | 42.078 | 79.267 | 180 | 1.92 | 0.50 |
| Sb | 1 | 1.962 | 15.348 | 41.717 | 79.095 | 303 | 0.93 | 0.24 |
| Sb | 1 | 1.937 | 15.329 | 41.947 | 79.229 | 330 | 1.00 | 0.26 |
| Sb | 1 | 1.928 | 15.243 | 42.017 | 79.272 | 339 | 1.02 | 0.27 |
| Sb | 1 | 1.990 | 16.053 | 41.934 | 79.205 | 324 | 0.99 | 0.26 |
| Sb | 1 | 1.904 | 15.370 | 42.344 | 79.465 | 378 | 1.12 | 0.30 |
| Sb | 1 | 1.968 | 14.699 | 41.589 | 79.030 | 290 | 0.89 | 0.23 |
| Sb | 1 | 1.984 | 15.017 | 41.645 | 79.056 | 295 | 0.90 | 0.24 |
| Sb | 1 | 1.968 | 15.076 | 41.899 | 79.203 | 325 | 0.98 | 0.26 |
| Sb | 1 | 1.968 | 14.975 | 41.626 | 79.046 | 293 | 0.90 | 0.23 |
| Sb | 1 | 1.952 | 15.280 | 41.817 | 79.152 | 314 | 0.96 | 0.25 |
| Sb | 1 | 1.940 | 15.263 | 41.756 | 79.118 | 307 | 0.94 | 0.25 |
| Sb | 1 | 1.951 | 15.269 | 42.122 | 79.327 | 349 | 1.05 | 0.28 |
| Sb | 1 | 1.953 | 15.172 | 41.877 | 79.190 | 322 | 0.98 | 0.26 |
| Sb | 1 | 1.917 | 15.671 | 42.014 | 79.265 | 337 | 1.02 | 0.27 |
| Sb | 1 | 1.960 | 15.575 | 41.951 | 79.229 | 330 | 1.00 | 0.26 |
| Sb | 1 | 1.930 | 15.683 | 41.852 | 79.169 | 317 | 0.97 | 0.25 |
| Sb | 1 | 1.944 | 15.527 | 41.906 | 79.198 | 323 | 0.99 | 0.26 |
| Sb | 1 | 1.942 | 15.259 | 41.751 | 79.117 | 307 | 0.94 | 0.25 |
| Sb | 1 | 1.955 | 14.753 | 41.571 | 79.020 | 288 | 0.88 | 0.23 |
| Sb | 1 | 1.938 | 15.300 | 41.772 | 79.128 | 309 | 0.94 | 0.25 |
| Sb | 1 | 1.943 | 15.772 | 42.099 | 79.314 | 347 | 1.05 | 0.28 |
| Sb | 1 | 1.997 | 15.449 | 41.693 | 79.074 | 298 | 0.92 | 0.24 |
| Sb | 1 | 1.980 | 15.341 | 41.621 | 79.036 | 290 | 0.90 | 0.23 |
| Sb | 1 | 1.951 | 14.682 | 41.799 | 79.147 | 313 | 0.95 | 0.25 |

## Limits

As a test, six supercells were drawn from the harmonic phonons' own distribution of displacements, with zero-point motion. This is the rms force that the harmonic constants miss in them, as a share of the whole, at the first of 100, 300 and 600 K where it passes 40%. The test's supercell is smaller than the phonons', and has harmonic constants of its own. A large share need not shift an element's mean frequency much.

| T (K) | All atoms of S1 | O | Zn | Sb |
| --- | --- | --- | --- | --- |
| 600 | 36% | 36% | 47% | 35% |

The motion is harmonic, so the peaks are symmetric. These values have no error bar of their own. For Zn in S1 47% of the rms force isn't harmonic at 600 K, so that element's motion is rough from there. No separate long-range electric term is added to the phonons, so the splitting of longitudinal from transverse optical modes is missing at Γ and rough near it. The Sb–O shell has no clear end, as the next distance after 2.396 Å is 2.488 Å.
